# Inelastic neutron scattering: Be3V3Cu2IO12, polymorph S1

The nominal charges in Be3V3Cu2IO12 are Be +2, V +5, Cu +2, I -1 and O -2.

The phonons here are calculated in the learned interatomic potential that was used for the structure search.

A neutron that creates a phonon loses that phonon's energy, so the scattering at each momentum transfer Q maps the spectrum. For one mode of angular frequency ω and eigenvector e, the strength is |Σ b·exp(−Q·U·Q/2)·(Q·e)/√m|²·(n + 1)·ħ/(2ω). Σ runs over the primitive cell's N atoms, b is the natural element's coherent scattering length in pymatgen's table, U the atom's mean square displacement, m its mass and n the mode's occupation. The dynamical matrix is taken at Q with the atoms' positions in its phases, so e already holds the phase factor through which the atoms interfere. S(Q, E) is the sum of the strengths in an energy bin, averaged over the directions of Q, and divided by N and by the bin's width. Modes under 0.1 THz are left out.

## Polymorph S1

The phonons are the learned potential's, from a supercell of 2982 atoms. In each of 40 shells of Q, 0.25 1/Å thick, 100 vectors were drawn at random. The table gives S(Q, E) in thousandths of fm² per meV and atom, averaged over ranges of Q in 1/Å. Empty rows are skipped. Below the optical modes the scattering comes from few of the vectors, and is the least sure. Warming fills the low modes, but its thermal factor also weakens every one-phonon line, so the warm spectrum can lie under the cold one at high energies.

| Energy (meV) | 20 K, Q 0 to 2 | 20 K, Q 2 to 4 | 20 K, Q 4 to 6 | 20 K, Q 6 to 8 | 20 K, Q 8 to 10 | 300 K, Q 2 to 10 |
| --- | --- | --- | --- | --- | --- | --- |
| 0.0 to 2.6 | 0.6 | 1.8 | 14.8 | 20.3 | 41.5 | 152.1 |
| 2.6 to 5.3 | 1.3 | 5.4 | 24.2 | 24.9 | 39.9 | 108.0 |
| 5.3 to 7.9 | 2.4 | 21.2 | 57.8 | 96.0 | 148.0 | 233.4 |
| 7.9 to 10.5 | 2.6 | 30.1 | 82.1 | 134.9 | 198.9 | 235.9 |
| 10.5 to 13.1 | 2.9 | 27.6 | 76.3 | 128.3 | 195.8 | 189.9 |
| 13.1 to 15.8 | 3.3 | 29.0 | 80.7 | 134.2 | 204.6 | 173.1 |
| 15.8 to 18.4 | 2.5 | 19.3 | 56.0 | 97.8 | 144.1 | 110.9 |
| 18.4 to 21.0 | 1.7 | 17.8 | 50.2 | 86.8 | 126.7 | 90.4 |
| 21.0 to 23.7 | 1.4 | 12.3 | 36.7 | 62.2 | 91.5 | 60.1 |
| 23.7 to 26.3 | 1.8 | 16.0 | 42.9 | 72.6 | 111.6 | 66.1 |
| 26.3 to 28.9 | 1.8 | 13.2 | 39.9 | 67.3 | 101.1 | 56.6 |
| 28.9 to 31.5 | 1.0 | 9.0 | 26.8 | 41.6 | 66.9 | 35.4 |
| 31.5 to 34.2 | 1.3 | 9.7 | 27.7 | 48.0 | 74.8 | 37.8 |
| 34.2 to 36.8 | 1.4 | 9.8 | 29.3 | 44.7 | 71.4 | 35.2 |
| 36.8 to 39.4 | 1.8 | 10.6 | 29.9 | 47.1 | 72.7 | 34.6 |
| 39.4 to 42.1 | 1.3 | 8.1 | 24.2 | 37.9 | 59.4 | 27.7 |
| 42.1 to 44.7 | 1.6 | 8.5 | 26.7 | 41.2 | 67.5 | 30.5 |
| 44.7 to 47.3 | 2.0 | 9.4 | 28.0 | 44.4 | 72.1 | 30.4 |
| 47.3 to 50.0 | 1.8 | 8.6 | 27.6 | 43.5 | 69.8 | 29.7 |
| 50.0 to 52.6 | 1.6 | 7.5 | 22.9 | 37.8 | 61.0 | 26.4 |
| 52.6 to 55.2 | 1.4 | 7.4 | 24.1 | 36.2 | 62.2 | 27.1 |
| 55.2 to 57.8 | 0.7 | 3.3 | 11.0 | 16.8 | 28.9 | 12.5 |
| 57.8 to 60.5 | 0.9 | 3.8 | 11.6 | 18.2 | 29.9 | 13.0 |
| 60.5 to 63.1 | 1.0 | 3.6 | 9.7 | 16.6 | 27.3 | 11.6 |
| 73.6 to 76.2 | 0.2 | 0.8 | 1.6 | 2.6 | 4.6 | 2.0 |
| 76.2 to 78.9 | 2.8 | 20.1 | 44.8 | 81.7 | 113.0 | 53.6 |
| 78.9 to 81.5 | 1.1 | 8.2 | 19.5 | 36.7 | 50.3 | 23.4 |
| 81.5 to 84.1 | 2.3 | 17.6 | 37.3 | 78.8 | 101.3 | 47.9 |
| 84.1 to 86.8 | 1.2 | 7.7 | 16.8 | 34.5 | 46.8 | 21.8 |
| 86.8 to 89.4 | 0.8 | 7.0 | 15.5 | 29.9 | 43.0 | 19.5 |
| 89.4 to 92.0 | 0.5 | 4.3 | 10.9 | 20.2 | 30.1 | 13.2 |
| 92.0 to 94.6 | 0.4 | 3.3 | 8.1 | 14.4 | 19.3 | 9.2 |
| 94.6 to 97.3 | 0.5 | 4.5 | 10.7 | 19.0 | 28.3 | 12.6 |
| 97.3 to 99.9 | 0.5 | 4.5 | 11.1 | 20.4 | 29.0 | 12.9 |
| 99.9 to 102.5 | 0.2 | 1.7 | 4.3 | 7.9 | 10.3 | 4.8 |
| 102.5 to 105.2 | 0.1 | 1.1 | 2.5 | 4.2 | 6.5 | 2.8 |
| 105.2 to 107.8 | 0.4 | 2.5 | 6.6 | 12.9 | 19.1 | 7.9 |
| 107.8 to 110.4 | 0.3 | 2.0 | 4.6 | 9.0 | 12.2 | 5.4 |
| 110.4 to 113.0 | 0.2 | 1.6 | 3.9 | 6.9 | 9.8 | 4.1 |
| 113.0 to 115.7 | 0.2 | 1.6 | 3.9 | 7.3 | 10.1 | 4.2 |
| 115.7 to 118.3 | 0.1 | 0.9 | 2.1 | 4.5 | 5.6 | 2.4 |
| 118.3 to 120.9 | 0.5 | 2.4 | 4.5 | 10.3 | 13.0 | 5.5 |
| 120.9 to 123.6 | 0.5 | 2.2 | 3.9 | 8.5 | 11.0 | 4.7 |
| 123.6 to 126.2 | 0.1 | 0.6 | 1.2 | 3.1 | 3.6 | 1.6 |
| 126.2 to 128.8 | 0.5 | 1.9 | 4.3 | 8.7 | 13.0 | 4.9 |
| 128.8 to 131.5 | 0.3 | 1.9 | 3.5 | 8.3 | 9.8 | 4.1 |
| 131.5 to 134.1 | 0.0 | 0.0 | 0.0 | 0.0 | 0.1 | 0.0 |

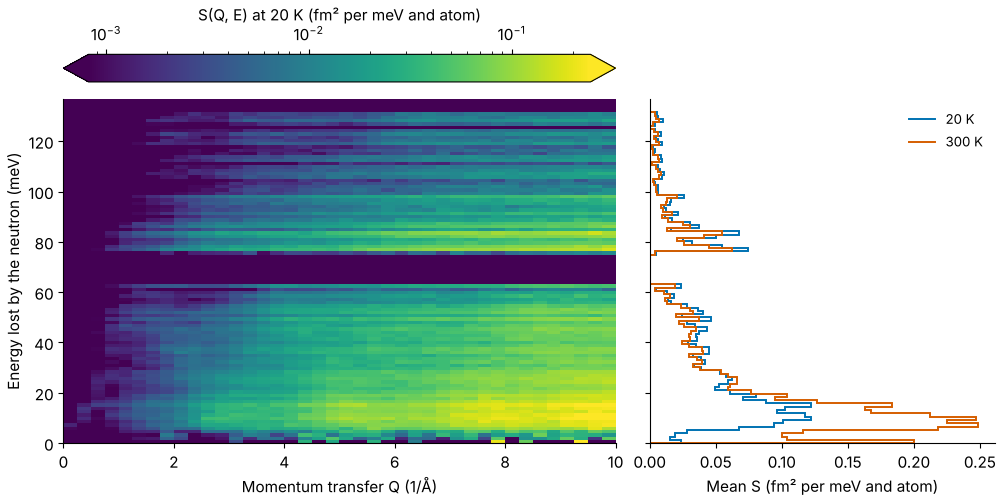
The coherent one-phonon scattering by a powder of S1 at 20 K (left, on a logarithmic scale), and its mean over Q from 2 to 10 1/Å at two temperatures (right). The speckle comes from sampling 100 vectors in each shell of Q.

These are the peaks of the mean spectrum at 20 K. A peak is a bin, 1.31 meV wide, that stands over three combined standard errors above the dip between it and any higher one. The search starts after the first bin that lies wholly above 0.1 THz, and at most the ten highest are listed.

| Energy (meV) | THz | S (fm² per meV and atom) | Standard error of S over ten batches of directions |
| --- | --- | --- | --- |
| 9.9 | 2.38 | 0.1218 | ±0.0020 |
| 15.1 | 3.66 | 0.1218 | ±0.0017 |
| 19.1 | 4.61 | 0.0801 | ±0.0013 |
| 25.6 | 6.20 | 0.0624 | ±0.0008 |
| 32.2 | 7.79 | 0.0415 | ±0.0009 |
| 37.5 | 9.06 | 0.0450 | ±0.0008 |
| 45.4 | 10.97 | 0.0430 | ±0.0005 |
| 49.3 | 11.92 | 0.0465 | ±0.0009 |
| 76.9 | 18.59 | 0.0747 | ±0.0008 |
| 83.5 | 20.18 | 0.0672 | ±0.0012 |

## Limits

The bars cover the sampling alone. Incoherent scattering, absorption, scattering by several phonons and the modes' widths are left out, as is which Q and E an instrument can reach. No separate long-range electric term is added to the phonons, so the splitting of longitudinal from transverse optical modes is missing at Γ and rough near it. The potential has no spins, and magnetic scattering is left out.
